# The orderings of K4TlSb6AuO18 on framework F1

The nominal charges in K4TlSb6AuO18 are K +1, Tl +1, Sb +5, Au +1 and O -2. This lists ways in which its elements can be arranged on one framework, each relaxed, atoms and cell together. These energies come from a learned interatomic potential, not from DFT, and are for static structures at zero pressure.

Framework F1 was taken from state S1. In its cell of 60 atoms, K, Au and Tl share sites, which gives 2970 arrangements. With the shared sites taken as alike it has space group P1, and 1 symmetry operations map the cell on itself. Symmetry leaves 2970 distinct ones, and all were relaxed. In 2899 the atoms left the framework as they relaxed. Most random orderings don't keep this framework.

The mean cell, in Å and degrees: a 9.232, b 9.264, c 12.690, α 83.1, β 77.2, γ 60.1
Its other atoms, in fractional coordinates:
Sb 0.243 0.327 0.737
Sb 0.054 0.001 0.260
Sb 0.907 0.328 0.746
Sb 0.388 0.003 0.256
Sb 0.577 0.658 0.743
Sb 0.391 0.330 0.259
Sb 0.245 0.654 0.748
Sb 0.725 0.329 0.253
Sb 0.909 0.996 0.747
Sb 0.727 0.660 0.259
Sb 0.570 0.991 0.746
Sb 0.059 0.659 0.253
O 0.007 0.871 0.165
O 0.959 0.203 0.167
O 0.288 0.921 0.171
O 0.004 0.127 0.655
O 0.736 0.458 0.652
O 0.067 0.394 0.649
O 0.826 0.130 0.348
O 0.094 0.796 0.345
O 0.164 0.062 0.351
O 0.753 0.531 0.834
O 0.805 0.196 0.835
O 0.088 0.253 0.831
O 0.337 0.206 0.168
O 0.291 0.537 0.169
O 0.620 0.256 0.167
O 0.337 0.464 0.648
O 0.068 0.794 0.661
O 0.398 0.731 0.655
O 0.162 0.463 0.349
O 0.432 0.127 0.349
O 0.498 0.398 0.349
O 0.086 0.862 0.840
O 0.143 0.524 0.832
O 0.426 0.575 0.833
O 0.675 0.539 0.166
O 0.624 0.871 0.165
O 0.954 0.589 0.167
O 0.673 0.793 0.653
O 0.406 0.126 0.648
O 0.736 0.055 0.658
O 0.498 0.799 0.344
O 0.763 0.459 0.348
O 0.832 0.730 0.348
O 0.417 0.196 0.831
O 0.468 0.863 0.833
O 0.748 0.920 0.841
The shared sites:
1 0.923 0.496 0.989
2 0.640 0.322 0.537
3 0.042 0.869 0.003
4 0.993 0.330 0.464
5 0.452 0.670 0.040
6 0.331 0.663 0.461
7 0.518 0.303 0.965
8 0.975 0.664 0.538
9 0.690 0.901 0.004
10 0.663 0.992 0.463
11 0.236 0.101 0.993
12 0.303 0.995 0.538

Each line gives the elements on the shared sites in that order, the space group before relaxing if it isn't P1, the number of arrangements that symmetry makes the same as this one, the relaxed volume in Å³/atom, and the energy in meV per atom above the lowest state of K4TlSb6AuO18 that the search found. These are the 100 lowest of the 2970, in no order.

Au K Au K K K K Tl Tl K K K, ×1, 15.45, +8.1, left the framework
K K K K Tl K Tl K Au K Au K, ×1, 15.37, +8.6, left the framework
Au K K K K Tl K K Au Tl K K, ×1, 15.44, +2.3, left the framework
Au K K K K K K Tl Au K K Tl, ×1, 15.46, +1.8, left the framework
Au K Tl K K Tl K K Au K K K, ×1, 15.36, +2.7, left the framework
Tl K Au K K K K K Au Tl K K, ×1, 15.38, +2.1
K K Au K K Tl K Tl Au K K K, ×1, 15.45, +0.1
K K Au K K K K K Au Tl K Tl, ×1, 15.46, +0.4
Au K K K K Tl K K Au K Tl K, ×1, 15.36, +2.9, left the framework
K K Au K Tl Tl K K Au K K K, ×1, 15.36, +1.2
K K Au K K Tl Tl K Au K K K, ×1, 15.36, +1.4
Tl K Au K K K K K Au K Tl K, ×1, 15.29, +1.7
K K Au K K K K K Au K Tl Tl, ×1, 15.37, +2.9
Tl K Au Tl K K K K Au K K K, ×1, 15.37, +2.9
K K K K K K Au K Tl K Au Tl, ×1, 15.41, +2.7, left the framework
K K Au Tl K K K K Au K K Tl, ×1, 15.46, +1.3
Au K Au K K K Tl K Tl K K K, ×1, 15.38, +6.6, left the framework
K Tl Au K K Tl K K Au K K K, ×1, 15.45, +0.7
K K Tl K K K Au K Au K K Tl, ×1, 15.36, +2.7, left the framework
Au K K Tl K Tl K K Au K K K, ×1, 15.44, +3.0, left the framework
Tl K K K K K Au Tl Au K K K, ×1, 15.36, +3.2, left the framework
K K K K K K Au Tl Au K K Tl, ×1, 15.44, +3.0, left the framework
K Tl Au K K K K K Au K K Tl, ×1, 15.44, +2.9
Tl Tl Au K K K K K Au K K K, ×1, 15.36, +3.3
Au K Au K K K K K Tl K Tl K, ×1, 15.36, +7.6, left the framework
Au Tl K K K Tl K K Au K K K, ×1, 15.44, +1.0, left the framework
K K Au Tl K Tl K K Au K K K, ×1, 15.44, +2.2
Au Tl K Tl K K K K K K Au K, ×1, 15.46, +0.4, left the framework
K K Au K K K Tl K Au K K Tl, ×1, 15.36, +2.7
Tl K Au K K K Tl K Au K K K, ×1, 15.30, +1.5
K K Au K K Tl K K Au K Tl K, ×1, 15.37, +1.7
Au K Tl K K K K Tl K K Au K, ×1, 15.36, +2.5, left the framework
Au K K K K K K K Au K Tl Tl, ×1, 15.38, +2.2, left the framework
Tl K Au K Tl K K K Au K K K, ×1, 15.30, +0.5
Au K K K K Tl Tl K Au K K K, ×1, 15.37, +1.1, left the framework
K K Au K Tl K K K Au K K Tl, ×1, 15.37, +1.1
K Tl K K K K Au K Au K K Tl, ×1, 15.45, +2.3, left the framework
Tl Tl K K K K Au K Au K K K, ×1, 15.37, +2.5, left the framework
Tl K Au K K K K Tl Au K K K, ×1, 15.37, +2.6
K K Au K K Tl K K Au Tl K K, ×1, 15.45, +1.3
K K Au K K K K Tl Au K K Tl, ×1, 15.45, +2.2
Au K K K K Tl K Tl Au K K K, ×1, 15.46, +0.5, left the framework
Au K Tl K K K K K Au K K Tl, ×1, 15.38, +2.2, left the framework
K K K K Tl K Au K Au K K Tl, ×1, 15.37, +1.1, left the framework
Au K Tl K K K K K Au Tl K K, ×1, 15.37, +2.6, left the framework
K K Au K Tl K K K Au K Tl K, ×1, 15.31, +0.3
Au K K K K K Tl K K K Au Tl, ×1, 15.37, +2.8, left the framework
K Tl Au Tl K K K K Au K K K, ×1, 15.45, +2.0
Au K Tl K K K K K Tl K Au K, ×1, 15.29, 0.0, left the framework
Au K K K Tl K Tl K Au K K K, ×1, 15.30, -0.1, left the framework
Tl K Au K K Tl K K Au K K K, ×1, 15.37, +1.7
K K Au K K K K Tl Au Tl K K, ×1, 15.46, +0.3
K K Au K K Tl K K Au K K Tl, ×1, 15.45, +0.3
K Tl Tl K K K Au K Au K K K, ×1, 15.36, +2.6, left the framework
K K Au K K K Tl K Au K Tl K, ×1, 15.29, +1.9
Au K K K K K K K Tl Tl Au K, ×1, 15.37, +1.8, left the framework
K K Au Tl K K Tl K Au K K K, ×1, 15.36, +2.6
Au Tl K K K K Tl K Au K K K, ×1, 15.36, +1.8, left the framework
K Tl Au K K K K K Au K Tl K, ×1, 15.36, +3.4
Au K K Tl K K K K Au K Tl K, ×1, 15.37, +3.3, left the framework
K K K K Tl K Au K Tl K Au K, ×1, 15.35, +7.4, left the framework
K K Au Tl Tl K K K Au K K K, ×1, 15.37, +2.3
Au Tl K K K K K Tl Au K K K, ×1, 15.44, +1.9, left the framework
K K K K K K Au Tl Tl K Au K, ×1, 15.39, +3.5, left the framework
K K Au Tl K K K Tl Au K K K, ×1, 15.46, +1.1
K Tl Au K K K K K Au Tl K K, ×1, 15.45, +1.1
K K Tl K K K Au Tl Au K K K, ×1, 15.36, +3.1, left the framework
Au K K K K K Tl Tl Au K K K, ×1, 15.38, +1.6, left the framework
Au K Tl K K K K K Au K Tl K, ×1, 15.29, +1.6, left the framework
K K Au K Tl K K K Au Tl K K, ×1, 15.37, +1.7
Au K K K K K K K Au Tl Tl K, ×1, 15.37, +2.5, left the framework
K K Au K K K K Tl Au K Tl K, ×1, 15.37, +2.7
K K Au K K K Tl K Au Tl K K, ×1, 15.37, +1.7
Au K K K Tl K K Tl Au K K K, ×1, 15.37, +1.6, left the framework
Au K K K K K Tl K Tl K Au K, ×1, 15.29, +1.7, left the framework
K K Au K K K K K Au Tl Tl K, ×1, 15.38, +2.0
K K Au K K K Tl Tl Au K K K, ×1, 15.36, +2.7
Au K K K K K Tl K Au Tl K K, ×1, 15.37, +0.8, left the framework
K K Au K Tl K K Tl Au K K K, ×1, 15.38, +0.9
Au K Tl K K K Tl K Au K K K, ×1, 15.31, +0.4, left the framework
Au K K K Tl K K K Tl K Au K, ×1, 15.29, +1.6, left the framework
Au K K K K K K Tl Au K Tl K, ×1, 15.38, +1.9, left the framework
K Tl Au K K K K Tl Au K K K, ×1, 15.44, +2.8
Au K K Tl K K K Tl Au K K K, ×1, 15.46, +0.9, left the framework
Tl K K K K K Au K Au K K Tl, ×1, 15.37, +2.9, left the framework
Au Tl K K K K K K Au Tl K K, ×1, 15.44, +0.7, left the framework
K K Au Tl K K K K Au Tl K K, ×1, 15.45, +2.4
K Tl Au K K K Tl K Au K K K, ×1, 15.35, +3.2
K K K K K K K K Au Tl Au Tl, ×1, 15.53, +8.1, left the framework
K Tl Au K Tl K K K Au K K K, ×1, 15.36, +1.6
Au Tl K K K K K K Au K Tl K, ×1, 15.36, +2.2, left the framework
Au K Au K K Tl K K Tl K K K, ×1, 15.46, +8.3, left the framework
K K K K Tl K Au Tl Au K K K, ×1, 15.37, +1.6, left the framework
K K Au Tl K K K K Au K Tl K, ×1, 15.37, +2.8
Tl K Au K K K K K Au K K Tl, ×1, 15.37, +2.9
Au K K K Tl K K K Au K Tl K, ×1, 15.29, +1.7, left the framework
Au K K K K K Tl K Au K Tl K, ×1, 15.31, +0.2, left the framework
Au K Tl K K K K Tl Au K K K, ×1, 15.38, +1.8, left the framework
K K Au K Tl K Tl K Au K K K, ×1, 15.29, 0.0
Au K K K K K K Tl Au Tl K K, ×1, 15.45, +0.2, left the framework

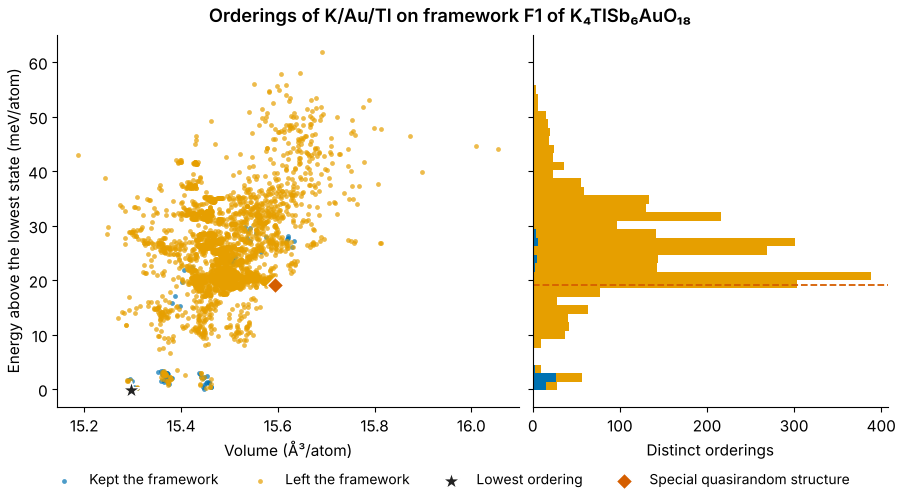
The 2,970 distinct orderings of K/Au/Tl in the 60-atom cell of framework F1 lie from -0.1 to +61.9 meV/atom once relaxed. The special quasirandom structure lies at +19.2. The mean over all arrangements is +25.5. In 2,899 the atoms left the framework.
